# Photoelasticity: GdHoScSnBr11, polymorph F1

The nominal charges in GdHoScSnBr11 are Gd +3, Ho +3, Sc +3, Sn +2 and Br -1.

## Ordering F1-156 (P1)

It stands for 53% of the polymorph at 300 K. Its modes are its own, so what follows isn't averaged with other orderings.

The modes are from r²SCAN+rVV10 with a Hubbard U of 3.78 eV on Gd, and the response to a field from HSE06, in our DFT code. The log of the vibrations tells of the spins, the U and the 4f electrons.

A strain changes the refractive indices. The photoelastic tensor p is the slope of the inverse of ε∞ against the strain.

The relaxed cell was strained in each of the six ways, in both senses, with the atoms held at their fractional places. The stress in GPa, positive in tension, and the forces in eV/Å are from r²SCAN+rVV10 with a Hubbard U of 3.78 eV on Gd on a mesh of 5×2×2 k-points. ε∞ is from HSE06 on a mesh of 3×1×1. Shears are engineering strains, and tensors are listed as xx, yy, zz, yz, xz and xy. Our DFT code returned:

```
strain xx +1%
stress 0.7138 0.3398 0.2459 0.0013 0.0239 0.0964
ε∞ 3.549625 4.223567 4.087178 0.028507 -0.086828 0.247440
Br1 -0.04526 0.00945 0.01324
Br2 -0.09728 -0.00455 -0.02886
Br3 0.04179 -0.01011 -0.01605
Br4 0.10550 0.00921 0.03699
Br5 0.11497 0.00615 -0.01104
Br6 0.06003 -0.00417 0.00002
Br7 0.10151 0.00059 0.03151
Br8 -0.11715 -0.01056 -0.02937
Br9 0.00446 0.00113 0.00307
Br10 -0.05918 0.00532 0.00005
Br11 -0.11618 -0.00360 0.01182
Br12 -0.05620 -0.00689 0.01044
Br13 -0.09947 -0.00219 -0.02986
Br14 0.05200 0.00654 -0.01068
Br15 0.11123 0.00807 0.03579
Br16 0.10074 -0.01346 -0.00755
Br17 0.06344 0.01927 -0.00545
Br18 0.10798 0.00074 0.02141
Br19 -0.10458 -0.00885 -0.04041
Br20 0.00381 0.00034 0.00314
Br21 -0.06287 -0.01803 0.00637
Br22 -0.10236 0.01444 0.00765
Br23 -0.04162 0.01192 0.00747
Br24 -0.10205 0.00008 -0.03091
Br25 0.04471 -0.00967 -0.01422
Br26 0.09794 0.00221 0.03266
Br27 0.12220 0.00627 -0.01273
Br28 0.06288 -0.00538 0.00157
Br29 0.09560 0.00435 0.03491
Br30 -0.11273 -0.00702 -0.03204
Br31 -0.00981 -0.00041 0.00360
Br32 -0.06320 0.00762 -0.00074
Br33 -0.11514 -0.00516 0.01184
Br34 -0.05379 -0.00298 0.01053
Br35 -0.09641 -0.00504 -0.03142
Br36 0.05023 0.00445 -0.01175
Br37 0.11409 0.01090 0.03548
Br38 0.10994 -0.01505 -0.00827
Br39 0.06437 0.01945 -0.00819
Br40 0.10516 0.00337 0.02255
Br41 -0.10037 -0.00038 -0.03453
Br42 0.00290 -0.00042 0.00470
Br43 -0.07041 -0.02311 0.01248
Br44 -0.10485 0.01126 0.00797
Gd1 -0.06746 0.01319 -0.00543
Gd2 0.06551 -0.01448 0.00604
Gd3 0.06712 -0.01527 0.00576
Gd4 0.00288 0.00396 -0.00509
Ho1 -0.00438 -0.00049 0.00334
Ho2 -0.00798 -0.00207 0.00596
Ho3 -0.06890 0.01150 -0.00939
Ho4 -0.00533 -0.00037 0.00504
Sc1 0.00799 0.00215 -0.00351
Sc2 0.00377 -0.00206 -0.00003
Sc3 -0.00018 0.00198 -0.00254
Sc4 -0.00117 -0.00183 -0.00135
Sn1 -0.06120 0.01510 -0.01393
Sn2 0.06271 -0.01774 0.01279
Sn3 -0.06478 0.01490 -0.01229
Sn4 0.06483 -0.01453 0.01146

strain xx -1%
stress -0.7429 -0.3435 -0.2441 -0.0017 -0.0277 -0.1156
ε∞ 3.599882 4.282103 4.137948 0.031617 -0.084767 0.256391
Br1 0.04513 -0.01010 -0.01275
Br2 0.10239 0.00780 0.03148
Br3 -0.03704 0.01029 0.00472
Br4 -0.10110 -0.01620 -0.03505
Br5 -0.12301 -0.00838 0.01222
Br6 -0.06168 0.00248 -0.00031
Br7 -0.10545 -0.00324 -0.03291
Br8 0.11492 0.01039 0.02898
Br9 -0.00899 0.00039 0.00615
Br10 0.06042 -0.00325 0.00150
Br11 0.12355 0.00605 -0.01260
Br12 0.05694 0.00930 -0.00889
Br13 0.10449 0.00580 0.03274
Br14 -0.04915 -0.01032 0.00027
Br15 -0.10693 -0.01460 -0.03461
Br16 -0.10437 0.00970 0.00919
Br17 -0.06567 -0.02167 0.00690
Br18 -0.11317 -0.00399 -0.02337
Br19 0.09856 0.01609 0.03670
Br20 -0.00875 0.00095 0.00626
Br21 0.06467 0.02156 -0.00653
Br22 0.10549 -0.00951 -0.00946
Br23 0.03959 -0.00989 -0.00822
Br24 0.10800 0.00360 0.03381
Br25 -0.04448 0.00979 0.01184
Br26 -0.10004 -0.01310 -0.03321
Br27 -0.12181 -0.00415 0.01274
Br28 -0.06250 0.00289 0.00212
Br29 -0.09849 -0.00775 -0.03565
Br30 0.10753 0.01453 0.02816
Br31 0.01118 0.00049 -0.00510
Br32 0.06331 -0.00060 0.00564
Br33 0.12326 0.00752 -0.01268
Br34 0.05109 0.00205 -0.01079
Br35 0.10080 0.00747 0.03419
Br36 -0.04737 -0.00892 0.00029
Br37 -0.11334 -0.01010 -0.03680
Br38 -0.11059 0.00397 0.00933
Br39 -0.06551 -0.02314 0.00924
Br40 -0.11027 -0.00775 -0.02397
Br41 0.10164 0.01106 0.03312
Br42 -0.00766 0.00080 0.00410
Br43 0.06866 0.02328 -0.00915
Br44 0.10840 -0.00839 -0.01007
Gd1 0.07365 -0.00992 0.00280
Gd2 -0.07122 0.01194 -0.00450
Gd3 -0.07250 0.01128 -0.00462
Gd4 -0.00481 -0.00303 0.00189
Ho1 0.00493 -0.00024 0.00120
Ho2 0.00839 0.00049 -0.00180
Ho3 0.07096 -0.00995 0.00315
Ho4 0.00574 0.00272 -0.00042
Sc1 -0.00740 -0.00129 0.00063
Sc2 -0.00398 -0.00020 -0.00237
Sc3 0.00141 -0.00231 0.00694
Sc4 0.00259 0.00393 -0.00155
Sn1 0.06470 -0.01600 0.01083
Sn2 -0.06514 0.01708 -0.01099
Sn3 0.06705 -0.01416 0.00921
Sn4 -0.06701 0.01647 -0.00997

strain yy +1%
stress 0.3386 0.8684 0.2442 -0.0162 0.0254 -0.0417
ε∞ 3.556026 4.235529 4.089798 0.031978 -0.085336 0.254288
Br1 -0.01637 0.04492 0.00333
Br2 -0.06418 0.05449 -0.03272
Br3 0.01439 -0.04501 -0.00018
Br4 0.07359 -0.06474 0.03930
Br5 0.06284 -0.04086 -0.01417
Br6 0.03858 -0.05840 -0.01244
Br7 0.05512 -0.04966 0.02617
Br8 -0.06384 0.05139 -0.02464
Br9 0.00055 -0.00249 -0.00261
Br10 -0.03831 0.05794 0.01267
Br11 -0.06249 0.04146 0.01543
Br12 -0.02317 -0.00788 0.00244
Br13 -0.05898 0.05454 -0.03248
Br14 0.02390 0.01087 -0.00203
Br15 0.07426 -0.06438 0.03620
Br16 0.07056 -0.06609 -0.01374
Br17 0.03300 -0.01628 -0.00656
Br18 0.05607 -0.04744 0.01968
Br19 -0.06913 0.06453 -0.03798
Br20 -0.00077 -0.00310 -0.00035
Br21 -0.03305 0.01767 0.00814
Br22 -0.07018 0.06580 0.01403
Br23 -0.01128 0.04681 -0.00341
Br24 -0.06071 0.05054 -0.03160
Br25 0.01421 -0.04476 -0.00143
Br26 0.06524 -0.06585 0.03784
Br27 0.06716 -0.03543 -0.01562
Br28 0.04049 -0.05943 -0.00921
Br29 0.05950 -0.05136 0.02774
Br30 -0.06972 0.06396 -0.03185
Br31 -0.00142 0.00298 0.00370
Br32 -0.03743 0.06409 0.01253
Br33 -0.06255 0.04213 0.01471
Br34 -0.02404 -0.00951 0.00094
Br35 -0.06486 0.05385 -0.03193
Br36 0.02400 0.00850 -0.00228
Br37 0.06856 -0.05350 0.03297
Br38 0.07119 -0.06963 -0.01607
Br39 0.03410 -0.01672 -0.00727
Br40 0.06184 -0.05531 0.02750
Br41 -0.06232 0.06310 -0.03628
Br42 -0.00019 -0.00120 -0.00027
Br43 -0.03652 0.01084 0.00904
Br44 -0.06974 0.06096 0.01388
Gd1 -0.04558 0.01819 -0.01182
Gd2 0.04109 -0.01311 0.01171
Gd3 0.04486 -0.01670 0.01205
Gd4 0.00836 0.00199 -0.01217
Ho1 -0.01094 0.00268 0.01226
Ho2 -0.00800 0.00202 0.01001
Ho3 -0.04710 0.01724 -0.01569
Ho4 -0.01126 0.00822 0.01106
Sc1 0.01007 -0.00500 -0.00333
Sc2 0.01249 -0.00932 -0.00675
Sc3 -0.00975 0.00595 0.00579
Sc4 0.00856 -0.00910 -0.00402
Sn1 -0.04237 0.02501 -0.01253
Sn2 0.04184 -0.02903 0.01091
Sn3 -0.04329 0.02398 -0.00958
Sn4 0.04314 -0.02534 0.01104

strain yy -1%
stress -0.3448 -0.9189 -0.2398 0.0210 -0.0281 0.0573
ε∞ 3.592997 4.269976 4.135410 0.027987 -0.086358 0.249449
Br1 0.01601 -0.04942 -0.00110
Br2 0.06871 -0.06316 0.03607
Br3 -0.00952 0.04896 -0.01284
Br4 -0.06917 0.06967 -0.03821
Br5 -0.06691 0.04847 0.01591
Br6 -0.04054 0.06311 0.01523
Br7 -0.05813 0.05706 -0.02801
Br8 0.06042 -0.06242 0.02453
Br9 -0.00478 0.00432 0.01169
Br10 0.03994 -0.06208 -0.01420
Br11 0.06592 -0.04875 -0.01685
Br12 0.02388 0.00975 -0.00046
Br13 0.06322 -0.06145 0.03624
Br14 -0.02134 -0.01427 -0.00864
Br15 -0.06936 0.07066 -0.03550
Br16 -0.07465 0.07190 0.01555
Br17 -0.03566 0.01866 0.00918
Br18 -0.05994 0.05407 -0.02239
Br19 0.06315 -0.06901 0.03508
Br20 -0.00385 0.00473 0.00961
Br21 0.03525 -0.01894 -0.00949
Br22 0.07379 -0.07022 -0.01613
Br23 0.00905 -0.04873 0.00382
Br24 0.06575 -0.05760 0.03500
Br25 -0.01357 0.04865 -0.00279
Br26 -0.06745 0.06630 -0.03961
Br27 -0.06250 0.04721 0.01619
Br28 -0.04039 0.06322 0.01603
Br29 -0.06243 0.05820 -0.02879
Br30 0.06400 -0.06815 0.02897
Br31 0.00234 -0.00330 -0.00480
Br32 0.03764 -0.06381 -0.01076
Br33 0.06670 -0.04962 -0.01608
Br34 0.02141 0.00861 -0.00052
Br35 0.06926 -0.06185 0.03536
Br36 -0.02152 -0.01263 -0.00958
Br37 -0.06640 0.06608 -0.03448
Br38 -0.07194 0.06816 0.01757
Br39 -0.03566 0.01783 0.00937
Br40 -0.06594 0.06200 -0.03018
Br41 0.06315 -0.06339 0.03615
Br42 -0.00433 0.00162 0.00903
Br43 0.03490 -0.01545 -0.00642
Br44 0.07346 -0.06734 -0.01628
Gd1 0.04782 -0.01899 0.01021
Gd2 -0.04260 0.01391 -0.01122
Gd3 -0.04621 0.01650 -0.01202
Gd4 -0.01011 -0.00020 0.00899
Ho1 0.01146 -0.00417 -0.00772
Ho2 0.00772 -0.00457 -0.00578
Ho3 0.04495 -0.01905 0.01038
Ho4 0.01183 -0.00655 -0.00638
Sc1 -0.00904 0.00678 0.00009
Sc2 -0.01304 0.00777 0.00413
Sc3 0.01140 -0.00637 -0.00101
Sc4 -0.00797 0.01093 0.00063
Sn1 0.04525 -0.03009 0.00933
Sn2 -0.04382 0.03227 -0.00891
Sn3 0.04508 -0.02712 0.00632
Sn4 -0.04468 0.03128 -0.00946

strain zz +1%
stress 0.2454 0.2435 0.8102 0.0261 -0.0847 -0.0008
ε∞ 3.553937 4.228011 4.085647 0.029566 -0.084924 0.250206
Br1 -0.05818 0.01928 0.05939
Br2 -0.02103 0.00038 -0.01715
Br3 0.06627 -0.01900 -0.06680
Br4 0.02630 -0.00745 0.02687
Br5 0.01820 0.00585 -0.00635
Br6 0.02726 -0.02150 -0.01418
Br7 0.02515 -0.00516 0.02687
Br8 -0.02353 0.00947 -0.02704
Br9 -0.00716 0.00209 0.01317
Br10 -0.02837 0.02157 0.01431
Br11 -0.01723 -0.00511 0.00921
Br12 -0.05989 0.01543 0.06228
Br13 -0.02483 0.00601 -0.03439
Br14 0.06718 -0.01961 -0.06748
Br15 0.02286 -0.00647 0.01546
Br16 0.01327 -0.01486 -0.00252
Br17 0.04714 -0.00421 0.00358
Br18 0.02125 -0.00959 0.03078
Br19 -0.02740 0.00807 -0.02346
Br20 -0.00894 0.00399 0.01338
Br21 -0.04694 0.00443 -0.00295
Br22 -0.01329 0.01508 0.00496
Br23 -0.06871 0.01670 0.05210
Br24 -0.02083 0.01021 -0.02195
Br25 0.05778 -0.01840 -0.06294
Br26 0.02762 -0.00803 0.03442
Br27 0.02311 0.00891 -0.01450
Br28 0.02742 -0.02013 -0.00934
Br29 0.02064 -0.01031 0.02120
Br30 -0.02496 0.00815 -0.02604
Br31 0.01068 -0.00435 -0.00912
Br32 -0.02829 0.02445 0.02091
Br33 -0.01820 -0.00513 0.00637
Br34 -0.05608 0.01955 0.05937
Br35 -0.01919 0.00907 -0.02635
Br36 0.06457 -0.02275 -0.06622
Br37 0.02072 -0.00892 0.01794
Br38 0.01488 -0.02123 -0.00524
Br39 0.04771 -0.00358 0.00203
Br40 0.02068 -0.00232 0.02206
Br41 -0.02731 0.00690 -0.02587
Br42 -0.01306 0.00018 0.01460
Br43 -0.04950 0.00139 0.00453
Br44 -0.01274 0.01464 0.00496
Gd1 0.05375 -0.01299 -0.05859
Gd2 -0.05205 0.01315 0.05380
Gd3 -0.05214 0.01017 0.05817
Gd4 -0.00560 0.01346 -0.00589
Ho1 0.00413 -0.01148 0.01052
Ho2 0.00929 0.00659 0.01062
Ho3 0.04584 -0.01695 -0.05531
Ho4 0.01426 0.00972 0.01073
Sc1 -0.00638 -0.00488 -0.01496
Sc2 -0.00397 0.00931 -0.01279
Sc3 0.00371 -0.01014 0.01389
Sc4 -0.00681 -0.00345 -0.01637
Sn1 0.01491 -0.00348 -0.07147
Sn2 -0.01418 0.00587 0.06902
Sn3 0.01591 -0.00782 -0.06795
Sn4 -0.01570 0.00925 0.06574

strain zz -1%
stress -0.2447 -0.2405 -0.8606 -0.0291 0.0943 0.0019
ε∞ 3.594978 4.277300 4.140172 0.030661 -0.086998 0.253462
Br1 0.06278 -0.02209 -0.06507
Br2 0.02102 -0.00018 0.01768
Br3 -0.06742 0.02127 0.06250
Br4 -0.01690 0.00424 -0.02276
Br5 -0.01899 -0.00484 0.00679
Br6 -0.02899 0.02284 0.01038
Br7 -0.02457 0.00535 -0.02567
Br8 0.01575 -0.01382 0.02435
Br9 0.00377 -0.00065 -0.00555
Br10 0.02993 -0.02239 -0.00935
Br11 0.01721 0.00447 -0.00931
Br12 0.06478 -0.01569 -0.06785
Br13 0.02514 -0.00540 0.03625
Br14 -0.06952 0.01896 0.06499
Br15 -0.01295 0.00390 -0.01155
Br16 -0.01261 0.01374 0.00321
Br17 -0.05080 0.00513 -0.00767
Br18 -0.02087 0.00977 -0.03097
Br19 0.01695 -0.00455 0.01642
Br20 0.00524 -0.00296 -0.00539
Br21 0.05008 -0.00416 0.00835
Br22 0.01205 -0.01277 -0.00600
Br23 0.07287 -0.01630 -0.05913
Br24 0.02157 -0.01018 0.02297
Br25 -0.06230 0.02067 0.06694
Br26 -0.02525 0.00018 -0.03372
Br27 -0.01504 -0.00386 0.01408
Br28 -0.02709 0.02047 0.00931
Br29 -0.01967 0.01024 -0.01881
Br30 0.01433 -0.00444 0.01981
Br31 -0.01092 0.00470 0.00910
Br32 0.02842 -0.02049 -0.01309
Br33 0.01905 0.00427 -0.00631
Br34 0.05722 -0.02311 -0.06640
Br35 0.01914 -0.01005 0.02747
Br36 -0.06671 0.02158 0.06241
Br37 -0.01416 0.01429 -0.01675
Br38 -0.01094 0.01324 0.00541
Br39 -0.05016 0.00320 -0.00654
Br40 -0.02001 0.00108 -0.02169
Br41 0.02396 0.00076 0.02160
Br42 0.00983 0.00023 -0.00686
Br43 0.04864 -0.00474 0.00428
Br44 0.01171 -0.01468 -0.00626
Gd1 -0.05473 0.01476 0.06159
Gd2 0.05350 -0.01441 -0.05808
Gd3 0.05394 -0.01277 -0.06306
Gd4 0.00417 -0.01377 0.00231
Ho1 -0.00397 0.01161 -0.00599
Ho2 -0.01016 -0.00901 -0.00679
Ho3 -0.05102 0.01732 0.05477
Ho4 -0.01504 -0.00910 -0.00639
Sc1 0.00756 0.00636 0.01302
Sc2 0.00378 -0.01232 0.01116
Sc3 -0.00213 0.01073 -0.01039
Sc4 0.00798 0.00636 0.01442
Sn1 -0.01218 0.00079 0.07451
Sn2 0.01257 -0.00495 -0.07336
Sn3 -0.01456 0.00679 0.07085
Sn4 0.01469 -0.00559 -0.07017

strain yz +2%
stress 0.0030 -0.0429 0.0457 0.4253 -0.0194 0.0324
ε∞ 3.573065 4.256593 4.112953 0.026550 -0.087666 0.248843
Br1 0.00749 0.00785 0.03379
Br2 0.00954 -0.05591 -0.00138
Br3 -0.00544 0.00824 -0.04141
Br4 0.00391 0.07720 -0.01315
Br5 -0.00318 -0.03243 -0.00005
Br6 0.00284 -0.00843 -0.03133
Br7 -0.00142 0.04875 -0.01039
Br8 -0.00706 -0.04408 0.02326
Br9 -0.00514 -0.01304 0.00728
Br10 -0.00174 0.00764 0.03097
Br11 0.00365 0.03782 0.00127
Br12 -0.01441 0.01712 0.03303
Br13 0.00333 -0.06411 0.01556
Br14 0.01920 -0.00708 -0.04129
Br15 0.00073 0.06411 -0.00917
Br16 -0.00442 -0.03074 -0.01180
Br17 -0.01707 -0.00820 -0.01484
Br18 -0.00565 0.03406 -0.01848
Br19 -0.00456 -0.06784 0.01209
Br20 -0.00634 -0.01095 0.01323
Br21 0.01617 0.01064 0.01495
Br22 0.00380 0.03453 0.01235
Br23 0.01169 -0.00639 0.02945
Br24 0.01271 -0.05273 0.02353
Br25 -0.00726 -0.00269 -0.03116
Br26 -0.00730 0.07476 -0.00762
Br27 -0.00135 -0.03822 0.00204
Br28 0.00296 -0.00656 -0.02542
Br29 0.00477 0.04967 -0.02719
Br30 -0.00222 -0.05248 0.00779
Br31 0.00450 0.01540 -0.00850
Br32 -0.00287 0.00718 0.03640
Br33 0.00422 0.03471 0.00123
Br34 -0.01143 0.01717 0.04056
Br35 -0.00271 -0.06254 0.02790
Br36 0.02030 -0.00878 -0.04445
Br37 -0.00031 0.05950 -0.02687
Br38 -0.00036 -0.04251 -0.01946
Br39 -0.01789 -0.00968 -0.01387
Br40 -0.00776 0.04755 0.00018
Br41 0.00579 -0.06503 0.00307
Br42 -0.00705 -0.01334 0.00818
Br43 0.01743 0.00697 0.01563
Br44 0.00356 0.03383 0.01391
Gd1 -0.00452 -0.00369 -0.03265
Gd2 0.00675 0.00032 0.03480
Gd3 0.00505 0.00229 0.02689
Gd4 -0.02213 0.00038 0.03222
Ho1 0.01500 -0.00420 -0.02530
Ho2 0.00117 0.00761 0.01654
Ho3 -0.01718 -0.00067 -0.04383
Ho4 0.00411 0.01660 0.02293
Sc1 0.00211 0.00002 -0.01945
Sc2 -0.01770 0.00972 0.02470
Sc3 0.01731 -0.01539 -0.02345
Sc4 -0.00407 -0.00406 -0.02385
Sn1 0.00375 0.00525 0.00555
Sn2 -0.00298 -0.00932 -0.00370
Sn3 0.00295 0.00997 0.00047
Sn4 -0.00326 -0.00575 -0.00167

strain yz -2%
stress -0.0029 0.0312 -0.0644 -0.4221 0.0167 -0.0225
ε∞ 3.576001 4.248799 4.112422 0.033056 -0.083796 0.254661
Br1 -0.00576 -0.01413 -0.03138
Br2 -0.00768 0.05373 0.00270
Br3 0.00799 -0.00236 0.02685
Br4 0.00146 -0.07674 0.01600
Br5 0.00248 0.03735 0.00110
Br6 -0.00666 0.01386 0.03244
Br7 0.00001 -0.04555 0.00962
Br8 0.00217 0.03751 -0.02457
Br9 0.00081 0.01485 0.00314
Br10 0.00527 -0.01260 -0.03081
Br11 -0.00363 -0.04240 -0.00194
Br12 0.01675 -0.01560 -0.03279
Br13 0.00042 0.06103 -0.01208
Br14 -0.01839 0.00398 0.03160
Br15 0.00654 -0.06383 0.01223
Br16 0.00463 0.02874 0.01394
Br17 0.01344 0.01008 0.01352
Br18 0.00369 -0.03116 0.01680
Br19 -0.00310 0.06795 -0.01742
Br20 0.00167 0.01267 -0.00279
Br21 -0.01306 -0.01141 -0.01228
Br22 -0.00465 -0.03140 -0.01472
Br23 -0.01160 0.00261 -0.02708
Br24 -0.00957 0.05017 -0.02096
Br25 0.00553 0.00828 0.02636
Br26 0.00631 -0.07861 0.00712
Br27 0.00929 0.04773 -0.00216
Br28 -0.00483 0.01110 0.03033
Br29 -0.00632 -0.04746 0.02765
Br30 -0.00552 0.05278 -0.01298
Br31 -0.00345 -0.01568 0.00564
Br32 0.00505 -0.00718 -0.03312
Br33 -0.00351 -0.03942 -0.00181
Br34 0.01053 -0.01934 -0.04237
Br35 0.00675 0.05852 -0.02512
Br36 -0.01972 0.00520 0.03389
Br37 0.00394 -0.05154 0.02646
Br38 0.00370 0.03323 0.02135
Br39 0.01527 0.01021 0.01196
Br40 0.00641 -0.04530 -0.00061
Br41 -0.00683 0.06830 -0.00546
Br42 0.00242 0.01397 0.00203
Br43 -0.01795 -0.01118 -0.00910
Br44 -0.00413 -0.03277 -0.01655
Gd1 -0.00650 0.01541 0.02993
Gd2 0.00507 -0.01166 -0.03308
Gd3 0.00697 -0.01497 -0.02563
Gd4 0.02084 0.00116 -0.03518
Ho1 -0.01475 0.00307 0.02901
Ho2 -0.00113 -0.00976 -0.01387
Ho3 0.00190 0.01075 0.03778
Ho4 -0.00262 -0.01400 -0.02099
Sc1 -0.00185 0.00185 0.01752
Sc2 0.01707 -0.01152 -0.02650
Sc3 -0.01498 0.01424 0.02739
Sc4 0.00287 0.00603 0.02285
Sn1 -0.00410 -0.00565 -0.00503
Sn2 0.00442 0.00813 0.00193
Sn3 -0.00467 -0.00847 -0.00029
Sn4 0.00529 0.00721 -0.00042

strain xz +2%
stress 0.0419 0.0537 -0.1892 -0.0201 0.4792 0.0074
ε∞ 3.573140 4.253771 4.116711 0.028414 -0.082543 0.252007
Br1 0.03380 -0.00390 -0.11357
Br2 -0.06410 0.00970 -0.04562
Br3 -0.02605 0.00275 0.11628
Br4 0.08144 0.00009 0.05082
Br5 -0.02475 -0.00168 0.02776
Br6 0.00900 -0.00299 0.05389
Br7 0.05349 -0.00252 0.05324
Br8 -0.05451 -0.00579 -0.03682
Br9 -0.00727 -0.00222 -0.00712
Br10 -0.01011 0.00332 -0.05229
Br11 0.02558 0.00119 -0.02591
Br12 0.02334 -0.00575 -0.10797
Br13 -0.06587 0.00378 -0.05726
Br14 -0.01325 0.00996 0.11550
Br15 0.07887 -0.00530 0.04170
Br16 -0.02556 -0.00776 0.02440
Br17 0.00066 -0.00878 0.08176
Br18 0.03817 -0.00525 0.03661
Br19 -0.07186 -0.00013 -0.04958
Br20 -0.00583 -0.00319 -0.01156
Br21 0.00021 0.00850 -0.08038
Br22 0.02569 0.00836 -0.02123
Br23 0.02100 0.00282 -0.12791
Br24 -0.06719 0.01067 -0.04688
Br25 -0.03409 0.00373 0.10944
Br26 0.07209 -0.01268 0.05914
Br27 -0.02488 0.00012 0.02843
Br28 0.01047 -0.00374 0.05246
Br29 0.05825 0.00882 0.04142
Br30 -0.05712 0.00461 -0.04013
Br31 0.00906 0.00551 0.02463
Br32 -0.01457 0.00696 -0.05361
Br33 0.02586 0.00213 -0.02847
Br34 0.02074 -0.00337 -0.09741
Br35 -0.06813 -0.00673 -0.04445
Br36 -0.01247 0.01189 0.11114
Br37 0.07823 0.00180 0.04035
Br38 -0.02370 -0.01196 0.02515
Br39 -0.00273 -0.01115 0.08352
Br40 0.04091 -0.00947 0.04082
Br41 -0.06011 0.01162 -0.05567
Br42 -0.00038 -0.00346 -0.01863
Br43 0.00456 0.00941 -0.08102
Br44 0.02654 0.00793 -0.02066
Gd1 -0.00478 0.00515 0.08992
Gd2 0.00462 -0.00213 -0.09088
Gd3 0.00447 -0.00688 -0.08801
Gd4 0.01454 -0.02177 -0.01156
Ho1 -0.01569 0.01365 0.00993
Ho2 -0.02738 0.00901 0.02515
Ho3 -0.00889 -0.00736 0.07697
Ho4 -0.03327 -0.00271 0.03374
Sc1 0.03156 -0.00688 -0.01579
Sc2 0.02089 -0.01751 -0.00273
Sc3 -0.02059 0.01111 0.00241
Sc4 0.03106 0.00412 -0.01983
Sn1 -0.00343 0.00072 0.02224
Sn2 0.00344 0.00061 -0.02307
Sn3 -0.00224 0.00131 0.02465
Sn4 0.00224 0.00171 -0.02744

strain xz -2%
stress -0.0612 -0.0533 0.1683 0.0162 -0.4757 -0.0136
ε∞ 3.576539 4.251744 4.108404 0.031771 -0.089249 0.251594
Br1 -0.02778 0.00176 0.10729
Br2 0.06746 -0.00872 0.04596
Br3 0.02482 -0.00116 -0.11993
Br4 -0.07581 -0.00456 -0.04612
Br5 0.02462 0.00194 -0.02742
Br6 -0.01462 0.00409 -0.05680
Br7 -0.05700 0.00188 -0.05205
Br8 0.05166 0.00292 0.03431
Br9 0.00234 0.00404 0.01556
Br10 0.01544 -0.00404 0.05653
Br11 -0.02582 -0.00114 0.02585
Br12 -0.01609 0.00728 0.10571
Br13 0.07067 -0.00227 0.05831
Br14 0.00951 -0.01300 -0.12145
Br15 -0.07180 0.00186 -0.03725
Br16 0.02517 0.00511 -0.02382
Br17 -0.00816 0.00835 -0.08248
Br18 -0.04300 0.00447 -0.03694
Br19 0.06518 0.00511 0.04294
Br20 0.00073 0.00466 0.01998
Br21 0.00672 -0.00690 0.08257
Br22 -0.02569 -0.00458 0.02020
Br23 -0.01679 -0.00184 0.11860
Br24 0.07177 -0.00953 0.04711
Br25 0.02837 -0.00212 -0.10525
Br26 -0.07420 0.00356 -0.05823
Br27 0.03242 0.00423 -0.02887
Br28 -0.01442 0.00395 -0.05149
Br29 -0.06081 -0.01017 -0.03924
Br30 0.05074 -0.00002 0.03425
Br31 -0.00733 -0.00565 -0.02496
Br32 0.01898 -0.00266 0.06132
Br33 -0.02558 -0.00221 0.02855
Br34 -0.01759 0.00128 0.09400
Br35 0.07132 0.00667 0.04437
Br36 0.00910 -0.01541 -0.11862
Br37 -0.07469 0.00248 -0.03829
Br38 0.02618 0.00225 -0.02517
Br39 -0.00360 0.00935 -0.08478
Br40 -0.04447 0.00769 -0.04052
Br41 0.06064 -0.00318 0.05180
Br42 -0.00393 0.00406 0.02566
Br43 -0.00112 -0.01117 0.08662
Br44 -0.02638 -0.00644 0.01938
Gd1 -0.00235 -0.00729 -0.08653
Gd2 0.00266 0.00498 0.08591
Gd3 0.00356 0.00853 0.08253
Gd4 -0.01718 0.02219 0.00797
Ho1 0.01688 -0.01377 -0.00520
Ho2 0.02655 -0.01203 -0.01968
Ho3 -0.00122 0.00429 -0.07600
Ho4 0.03185 0.00342 -0.02633
Sc1 -0.03050 0.00857 0.01200
Sc2 -0.02216 0.01441 0.00009
Sc3 0.02340 -0.01007 0.00267
Sc4 -0.02985 -0.00173 0.01463
Sn1 0.00225 -0.00426 -0.01877
Sn2 -0.00124 0.00108 0.01846
Sn3 -0.00034 -0.00312 -0.02176
Sn4 0.00055 0.00262 0.02286

strain xy +2%
stress 0.1943 -0.1190 -0.0040 0.0258 0.0085 0.5825
ε∞ 3.573900 4.265187 4.113584 0.025141 -0.087222 0.247783
Br1 0.02215 -0.03787 -0.00472
Br2 -0.02092 -0.10071 0.00453
Br3 -0.01828 0.02637 -0.00175
Br4 0.02912 0.12415 0.00381
Br5 0.02337 0.08933 -0.00237
Br6 -0.00404 0.08348 -0.00127
Br7 0.00641 0.09729 -0.00235
Br8 -0.01993 -0.11391 -0.00398
Br9 -0.00247 0.00681 0.00142
Br10 0.00525 -0.08089 0.00297
Br11 -0.01946 -0.08777 0.00319
Br12 -0.01418 -0.05030 -0.00709
Br13 -0.01124 -0.09915 0.00053
Br14 0.01638 0.04542 0.00627
Br15 0.02973 0.12083 0.00067
Br16 -0.01394 0.10023 -0.00109
Br17 0.03072 0.07139 -0.00221
Br18 0.00447 0.09760 -0.00606
Br19 -0.02758 -0.12177 -0.00091
Br20 -0.00364 0.00575 0.00179
Br21 -0.02970 -0.07014 0.00334
Br22 0.01538 -0.09851 0.00078
Br23 0.02209 -0.02058 -0.00147
Br24 -0.00687 -0.09304 0.00607
Br25 -0.02078 0.03197 0.00412
Br26 0.01824 0.11323 -0.00516
Br27 0.02470 0.09338 -0.00416
Br28 -0.00450 0.08367 -0.00131
Br29 0.01021 0.10447 0.00612
Br30 -0.02428 -0.12153 0.00039
Br31 0.00207 -0.00844 0.00099
Br32 0.00671 -0.08091 0.00318
Br33 -0.02173 -0.08979 0.00361
Br34 -0.00578 -0.04949 -0.00079
Br35 -0.01245 -0.10899 -0.00502
Br36 0.01371 0.04516 0.00570
Br37 0.02436 0.11163 0.00068
Br38 -0.01206 0.09636 -0.00099
Br39 0.03177 0.07233 -0.00592
Br40 0.01656 0.10427 -0.00778
Br41 -0.01546 -0.11115 0.00777
Br42 -0.00303 0.00698 0.00034
Br43 -0.03595 -0.07836 0.00973
Br44 0.01184 -0.09774 0.00111
Gd1 0.01209 -0.02845 0.00931
Gd2 -0.01526 0.02045 -0.00563
Gd3 -0.01495 0.02850 -0.00764
Gd4 0.00585 0.00470 -0.00526
Ho1 -0.00403 -0.00568 0.00072
Ho2 -0.01359 -0.00235 0.01111
Ho3 0.00747 -0.02645 -0.00331
Ho4 -0.00359 -0.00453 0.01295
Sc1 0.01455 0.00058 -0.01029
Sc2 0.00267 0.00560 0.00121
Sc3 -0.00025 -0.00363 0.00030
Sc4 -0.00271 0.00018 -0.01424
Sn1 0.00858 -0.02238 -0.01139
Sn2 -0.01104 0.02220 0.01029
Sn3 0.00627 -0.02510 -0.01019
Sn4 -0.00900 0.02531 0.00941

strain xy -2%
stress -0.2297 0.0790 0.0012 -0.0292 -0.0127 -0.5878
ε∞ 3.574985 4.239836 4.111148 0.035053 -0.084344 0.255268
Br1 -0.02045 0.03463 0.00592
Br2 0.02997 0.10037 0.00005
Br3 0.02150 -0.02407 -0.01040
Br4 -0.03168 -0.12591 -0.00495
Br5 -0.03274 -0.08710 0.00467
Br6 -0.00177 -0.08019 0.00444
Br7 -0.01511 -0.09603 -0.00052
Br8 0.02522 0.10838 0.00608
Br9 -0.00221 -0.00484 0.00794
Br10 0.00021 0.07801 -0.00484
Br11 0.02800 0.08575 -0.00526
Br12 0.01596 0.05224 0.01045
Br13 0.02142 0.09861 0.00467
Br14 -0.01453 -0.04920 -0.01858
Br15 -0.03220 -0.12209 -0.00206
Br16 0.00274 -0.09759 0.00399
Br17 -0.03563 -0.06997 0.00636
Br18 -0.01457 -0.09628 0.00256
Br19 0.02786 0.12435 -0.00009
Br20 -0.00131 -0.00387 0.00766
Br21 0.03419 0.07005 -0.00613
Br22 -0.00457 0.09692 -0.00411
Br23 -0.02238 0.02087 0.00123
Br24 0.01781 0.09331 -0.00147
Br25 0.01939 -0.02938 -0.00723
Br26 -0.02469 -0.11877 0.00177
Br27 -0.02500 -0.08733 0.00563
Br28 0.00068 -0.08109 0.00850
Br29 -0.02040 -0.10454 -0.00893
Br30 0.02582 0.12319 -0.00129
Br31 -0.00061 0.00768 -0.00228
Br32 -0.00249 0.08265 -0.00171
Br33 0.03097 0.08756 -0.00557
Br34 0.00335 0.04806 0.00220
Br35 0.02509 0.10764 0.01045
Br36 -0.01172 -0.04947 -0.01917
Br37 -0.03112 -0.10659 -0.00422
Br38 0.00287 -0.10102 0.00377
Br39 -0.03594 -0.07230 0.00977
Br40 -0.02572 -0.10414 0.00448
Br41 0.02070 0.11713 -0.00713
Br42 -0.00182 -0.00618 0.00866
Br43 0.03719 0.07492 -0.00914
Br44 -0.00052 0.09436 -0.00474
Gd1 -0.00453 0.02393 -0.01185
Gd2 0.00827 -0.01528 0.00710
Gd3 0.00813 -0.02455 0.00881
Gd4 -0.00809 -0.00414 0.00268
Ho1 0.00475 0.00475 0.00330
Ho2 0.01406 0.00064 -0.00743
Ho3 -0.00364 0.02005 -0.00299
Ho4 0.00615 0.00656 -0.00839
Sc1 -0.01380 0.00020 0.00730
Sc2 -0.00312 -0.00787 -0.00352
Sc3 0.00136 0.00336 0.00413
Sc4 0.00213 0.00193 0.01059
Sn1 -0.00313 0.01899 0.00902
Sn2 0.00634 -0.02015 -0.00918
Sn3 -0.00111 0.02365 0.00777
Sn4 0.00447 -0.02080 -0.00874
```

For the strain xx, ε∞ xx has the slope (3.549625 − 3.599882)/0.02 = -2.5129. The slope of the inverse is −ε∞⁻¹ (slope) ε∞⁻¹. Here and for the indices, ε∞ is the unstrained one of the permittivity's run, from a mesh of 3×2×1, whose xx, yy, zz, yz, xz and xy are 3.5796, 4.3085, 4.1157, 0.0277, -0.0858, 0.2470. With the light's pairs xx, yy, zz, yz, xz and xy as rows and the strains as columns, and averaged over the symmetry, p with the atoms held is:

```
 0.195   0.148   0.160   0.005   0.006   0.000
 0.156   0.096   0.133  -0.012  -0.003  -0.036
 0.150   0.135   0.161  -0.001  -0.013  -0.004
 0.006  -0.013   0.001   0.009   0.006   0.014
 0.014   0.004   0.000   0.006  -0.012   0.004
 0.007  -0.031  -0.008   0.010  -0.001   0.015
```

The strain's forces shift the atoms by the inverse of the force constants times those forces, and the Raman tensors turn the shifts into a further change of ε∞, 4π/V times their product. That adds:

```
 0.226   0.184   0.103  -0.002   0.003  -0.034
 0.054   0.024   0.020   0.000   0.005   0.010
 0.057   0.065   0.091  -0.003   0.006   0.002
-0.009   0.004  -0.003  -0.004  -0.008  -0.012
 0.007   0.016   0.011  -0.009   0.017  -0.003
-0.079  -0.037  -0.028  -0.001  -0.001  -0.015
```

So the whole tensor is:

```
 0.421   0.333   0.263   0.003   0.009  -0.034
 0.210   0.120   0.153  -0.011   0.002  -0.026
 0.207   0.200   0.252  -0.003  -0.006  -0.001
-0.003  -0.009  -0.002   0.005  -0.002   0.002
 0.021   0.020   0.011  -0.003   0.005   0.001
-0.072  -0.068  -0.036   0.009  -0.002   0.000
```

The strain xx was repeated from a mesh of 3×2×2, which returned these values of ε∞ for its two senses:

```
3.559977 4.279897 4.127101 0.022669 -0.094493 0.243884
3.610897 4.341709 4.178792 0.025757 -0.092643 0.252732
```

Its largest entry is p₁₁ = 0.421. The tests of the frequencies move the ions' part by up to 0.0002, and an error of 3% in every Raman tensor, half of the largest change that the finer mesh made in a tensor's square, by up to 0.0067. That repeat moves its column by up to 0.0089. In quadrature, and rounded up, that is ±0.012. The cutoff and the size of the strains weren't tested.

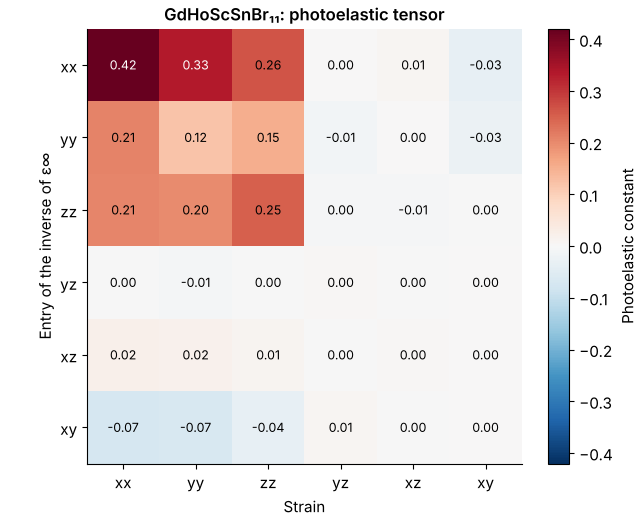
The photoelastic constants of ordering F1-156 (P1), with the atoms free: the change of each entry of the inverse of ε∞ for each strain.

The same stresses and forces give the elastic constants in GPa, with the atoms free:

```
24.5  12.2   9.9  -0.5  -1.3   1.1
12.2  53.4  14.2   0.9  -0.6   9.1
 9.9  14.2  48.5   0.6  -1.7   1.6
-0.5   0.9   0.6  15.3   2.3  -1.1
-1.3  -0.6  -1.7   2.3   8.5  -0.4
 1.1   9.1   1.6  -1.1  -0.4  10.3
```

Their inverse gives the strains for a pressure of 1 GPa as -3.1577, -1.1139, -1.1710, 0.2322, -0.7802, 1.5175%. Through p, ε∞ then changes by 0.25843, 0.18297 and 0.19740 along x, y and z, and over 2n that is 0.06830, 0.04408 and 0.04865 in the index for each GPa.

Sound bends light in proportion to n⁶p²/ρv³. The density ρ is 4934 kg/m³, and the speed v of a compression along each axis, taken as √(C/ρ) with that axis's own constant, is 2229, 3291 and 3134 m/s. With the light's polarisation as rows and the sound's direction as columns, the figures in 10⁻¹⁵ s³/kg are:

```
148.42   28.85   20.94
 64.34    6.55   12.38
 54.57   15.87   29.12
```

That leaves out the coupling to shear waves along an axis of low symmetry.

The error bars are numerical, and rounded up. They leave out the functional's own error, which is usually the larger, and all effects of temperature.

These are this log's own runs. The modes and the unstrained crystal's tensors are from those of the earlier logs, whose wall times name their builds.

```
Our DFT code, r²SCAN+rVV10+U with spin, the stress and forces of a strained cell: 60 atoms (P1 at rest), 5×2×2 k-points, 500 eV, 97 s (median of 12 runs) on one NVIDIA H100 GPU
Our DFT code, HSE06 with spin, ε∞ of a strained cell: 60 atoms (P1 at rest), 3×1×1 k-points, 500 eV, 5.2 min (median of 12 runs) on one NVIDIA H100 GPU
Our DFT code, HSE06 with spin, ε∞ of a strained cell, from a finer mesh: 60 atoms (P1 at rest), 3×2×2 k-points, 500 eV, 23.2 min (median of 2 runs) on one NVIDIA H100 GPU
```
